# The orderings of V3Sn5ClO12 on framework F1

The nominal charges in V3Sn5ClO12 are V +5, Sn +2, Cl -1 and O -2. This lists ways in which its elements can be arranged on one framework, each relaxed, atoms and cell together. These energies come from a learned interatomic potential, not from DFT, and are for static structures at zero pressure.

Framework F1 was taken from state S1. In its cell of 63 atoms, V and Sn share sites, which gives 1307504 arrangements. With the shared sites taken as alike it has space group Cm, and 2 symmetry operations map the cell on itself. 3150 distinct ones were relaxed. A lattice cluster expansion proposed most of them, by importance sampling, but every energy is the potential's own.

The mean cell, in Å and degrees: a 8.478, b 8.473, c 13.364, α 71.9, β 108.1, γ 113.0
Its other atoms, in fractional coordinates:
Cl 0.492 0.511 0.433
Cl 0.147 0.181 0.426
Cl 0.829 0.836 0.463
O 0.315 0.351 0.218
O 0.452 0.216 0.798
O 0.565 0.102 0.636
O 0.486 0.178 0.383
O 0.717 0.281 0.971
O 0.405 0.595 0.023
O 0.369 0.297 0.946
O 0.433 0.567 0.741
O 0.269 0.063 0.149
O 0.510 0.821 0.538
O 0.457 0.878 0.331
O 0.803 0.197 0.824
O 0.982 0.018 0.218
O 0.117 0.880 0.798
O 0.232 0.767 0.635
O 0.154 0.847 0.383
O 0.383 0.948 0.971
O 0.072 0.260 0.023
O 0.035 0.963 0.946
O 0.098 0.233 0.741
O 0.936 0.731 0.146
O 0.180 0.484 0.538
O 0.120 0.548 0.328
O 0.468 0.864 0.824
O 0.648 0.682 0.218
O 0.786 0.548 0.798
O 0.900 0.434 0.636
O 0.822 0.511 0.383
O 0.051 0.615 0.972
O 0.737 0.927 0.022
O 0.702 0.630 0.945
O 0.766 0.900 0.741
O 0.602 0.396 0.147
O 0.845 0.156 0.538
O 0.785 0.211 0.329
O 0.137 0.529 0.825
The shared sites:
1 0.605 0.061 0.902
2 0.432 0.900 0.166
3 0.306 0.694 0.432
4 0.831 0.168 0.685
5 0.565 0.435 0.868
6 0.333 0.333 0.075
7 0.417 0.249 0.627
8 0.576 0.425 0.297
9 0.271 0.726 0.902
10 0.096 0.570 0.164
11 0.970 0.361 0.430
12 0.498 0.835 0.686
13 0.231 0.103 0.867
14 0.999 0.999 0.075
15 0.101 0.929 0.629
16 0.241 0.092 0.296
17 0.939 0.393 0.903
18 0.761 0.235 0.165
19 0.638 0.029 0.432
20 0.164 0.501 0.686
21 0.897 0.768 0.867
22 0.667 0.665 0.076
23 0.740 0.562 0.631
24 0.904 0.758 0.301

Each line gives the elements on the shared sites in that order, the space group before relaxing if it isn't P1, the number of arrangements that symmetry makes the same as this one, the relaxed volume in Å³/atom, and the energy in meV per atom above the lowest state of V3Sn5ClO12 that the search found. These are the 100 lowest of the 3150, in no order.

Sn Sn V Sn Sn Sn Sn V V Sn V Sn Sn V Sn Sn V Sn V V V Sn Sn Sn, ×2, 12.89, +5.5
Sn Sn Sn V V Sn Sn V V Sn V Sn V V Sn Sn Sn Sn V V Sn Sn Sn Sn, ×2, 12.92, +5.4
V Sn V Sn V V Sn Sn V Sn V Sn Sn Sn Sn Sn Sn Sn Sn V V Sn Sn V, ×2, 12.93, +4.3
V Sn Sn V V V Sn V Sn Sn V Sn V Sn Sn Sn Sn Sn V Sn Sn V Sn Sn, ×2, 12.94, +4.9
V Sn Sn V Sn Sn Sn V V Sn V V V Sn Sn Sn V Sn V Sn Sn Sn Sn Sn, ×2, 12.95, +5.4
Sn Sn V Sn V Sn Sn V V Sn V Sn V V Sn Sn Sn Sn V Sn V Sn Sn Sn, ×2, 12.94, +5.6
V Sn V Sn Sn Sn Sn Sn Sn Sn Sn V V V Sn V Sn Sn V V Sn V Sn Sn, ×2, 12.98, +5.1
V Sn V V Sn Sn Sn V V Sn V Sn Sn V Sn Sn Sn Sn Sn V V Sn Sn Sn, ×2, 12.92, +5.6
Sn Sn Sn Sn V Sn Sn V V Sn V Sn V V Sn Sn Sn Sn V Sn V V Sn Sn, ×2, 12.96, +4.2
Sn Sn Sn V V Sn Sn V V Sn V Sn Sn V Sn Sn Sn Sn V Sn V V Sn Sn, ×2, 12.94, +2.8
Sn Sn V Sn V Sn Sn Sn V Sn V V Sn Sn Sn V V Sn Sn Sn V V Sn Sn, ×2, 12.91, +5.0
V Sn Sn Sn V V Sn V Sn Sn V Sn V Sn Sn Sn Sn Sn V Sn V V Sn Sn, ×2, 12.95, +2.9
Sn Sn V Sn Sn Sn Sn Sn Sn Sn Sn V V Sn Sn V V Sn V V V V Sn Sn, ×2, 12.92, +5.1
V Sn V Sn Sn Sn Sn Sn V Sn Sn Sn V Sn Sn V V Sn V Sn Sn V Sn V, ×2, 12.94, +5.2
Sn Sn V V V Sn Sn V V Sn V Sn V V Sn Sn Sn Sn V Sn Sn Sn Sn Sn, ×2, 12.91, +5.2
V Sn Sn Sn Sn V Sn V V Sn V Sn V V Sn Sn Sn Sn V Sn V Sn Sn Sn, ×2, 12.93, +4.4
Sn Sn V Sn V Sn Sn Sn Sn Sn V V V Sn Sn V Sn Sn V Sn V V Sn Sn, ×2, 12.95, +3.7
V Sn V Sn V V Sn Sn V Sn Sn Sn V Sn Sn V Sn Sn V Sn Sn V Sn Sn, ×2, 12.95, +4.6
Sn Sn Sn V V Sn Sn V V Sn V Sn V Sn Sn Sn V Sn V Sn Sn V Sn Sn, ×2, 12.93, +5.6
V Sn Sn V V V Sn V V Sn V Sn Sn Sn Sn Sn Sn Sn V Sn Sn V Sn Sn, ×2, 12.95, +4.7
Sn Sn Sn V Sn V Sn V V Sn V Sn V V Sn Sn Sn Sn V Sn V Sn Sn Sn, ×2, 12.93, +3.8
Sn Sn V Sn V Sn Sn Sn V Sn V Sn V V Sn Sn Sn Sn Sn Sn V V Sn V, ×2, 12.95, +2.9
V Sn Sn Sn V V Sn V V Sn V Sn V Sn Sn Sn Sn Sn V Sn Sn V Sn Sn, ×2, 12.94, +5.0
V Sn Sn Sn V Sn Sn V Sn Sn V Sn V V Sn Sn Sn Sn V Sn V V Sn Sn, ×2, 12.97, +5.8
Sn Sn Sn Sn V V Sn Sn V Sn V Sn V V Sn Sn Sn Sn V Sn V Sn Sn V, ×2, 12.93, +5.8
Sn Sn Sn V Sn Sn Sn V V Sn V V V V Sn Sn Sn Sn V Sn V Sn Sn Sn, ×2, 12.92, +5.3
V Sn V V V Sn Sn Sn V Sn Sn Sn V Sn Sn Sn V Sn Sn V Sn Sn Sn V, ×2, 12.95, +5.8
V Sn Sn V V Sn Sn V Sn Sn V Sn Sn Sn Sn Sn V Sn V Sn V V Sn Sn, ×2, 12.98, +4.3
V Sn V Sn Sn Sn Sn V Sn Sn V V Sn V Sn Sn Sn Sn V V V Sn Sn Sn, ×2, 12.92, +5.8
Sn Sn Sn V V Sn Sn V V Sn V Sn V V Sn Sn Sn Sn V Sn Sn V Sn Sn, ×2, 12.94, +3.9
Sn Sn V V V V Sn Sn Sn Sn Sn V V Sn Sn V Sn Sn V Sn Sn V Sn Sn, ×2, 12.96, +5.2
V Sn Sn Sn V Sn Sn V Sn Sn V Sn V V Sn Sn V Sn V Sn Sn V Sn Sn, ×2, 12.94, +3.6
V Sn Sn Sn Sn V Sn V Sn Sn V Sn V V Sn Sn V Sn V Sn V Sn Sn Sn, ×2, 12.95, +5.1
V Sn V Sn V V Sn Sn Sn Sn V Sn V V Sn Sn Sn Sn Sn V Sn Sn Sn V, ×2, 12.93, +3.8
Sn Sn Sn V V Sn Sn V V Sn Sn Sn Sn V Sn Sn V Sn V Sn V V Sn Sn, ×2, 12.92, +5.3
V Sn V Sn Sn V Sn Sn V Sn Sn Sn V V Sn Sn Sn Sn V Sn V Sn Sn V, ×2, 12.92, +4.6
V Sn V Sn Sn V Sn Sn V Sn V Sn Sn V Sn Sn V Sn Sn Sn V Sn Sn V, ×2, 12.94, +5.8
Sn Sn Sn Sn Sn V Sn Sn V Sn V V V Sn Sn V V Sn V Sn Sn V Sn Sn, ×2, 12.93, +5.7
Sn Sn V Sn V Sn Sn Sn V Sn V Sn V V Sn V Sn Sn Sn Sn V V Sn Sn, ×2, 12.93, +5.8
V Sn V Sn Sn V Sn Sn Sn Sn V Sn V Sn Sn Sn Sn Sn Sn V V V Sn V, ×2, 12.94, +3.9
Sn Sn Sn Sn Sn V Sn Sn V Sn V Sn V Sn Sn Sn V Sn V Sn V V Sn V, ×2, 12.92, +5.8
Sn Sn Sn V V Sn Sn V Sn Sn V Sn V V Sn Sn V Sn V Sn Sn V Sn Sn, ×2, 12.93, +5.4
Sn Sn Sn Sn V V Sn Sn V Sn V Sn V V Sn V Sn Sn V Sn V Sn Sn Sn, ×2, 12.92, +4.5
V Sn V Sn V V Sn V Sn Sn Sn Sn V V Sn Sn Sn Sn V Sn V Sn Sn Sn, ×2, 12.93, +5.8
Sn Sn Sn Sn V V Sn V Sn Sn V Sn V Sn Sn Sn V Sn V Sn V V Sn Sn, ×2, 12.95, +2.9
Sn Sn V Sn Sn Sn Sn V V Sn V Sn V V Sn Sn V Sn Sn Sn V V Sn Sn, ×2, 12.92, +5.6
Sn Sn V Sn V V Sn Sn V Sn V Sn V Sn Sn Sn Sn Sn V V Sn Sn Sn V, ×2, 12.91, +3.8
Sn Sn Sn V Sn V Sn Sn V Sn V Sn Sn Sn Sn Sn V Sn V V V Sn Sn V, ×2, 12.90, +4.7
V Sn Sn Sn Sn Sn Sn V Sn Sn V Sn V V Sn Sn Sn Sn V V V V Sn Sn, ×2, 12.97, +5.4
V Sn Sn V Sn Sn Sn V V Sn V Sn V Sn Sn Sn V Sn V Sn V Sn Sn Sn, ×2, 12.92, +5.5
Sn Sn Sn Sn V Sn Sn V Sn Sn V Sn V V Sn Sn V Sn V Sn V V Sn Sn, ×2, 12.95, +3.9
Sn Sn Sn V Sn Sn Sn V Sn Sn V Sn V V Sn Sn V Sn V Sn V V Sn Sn, ×2, 12.94, +5.2
Sn Sn V Sn Sn Sn Sn Sn Sn Sn V V V Sn Sn V V Sn V Sn V V Sn Sn, ×2, 12.91, +5.2
Sn Sn Sn V V Sn Sn V V Sn V Sn V V Sn Sn Sn Sn V Sn V Sn Sn Sn, ×2, 12.92, +0.8
Sn Sn Sn Sn Sn V Sn Sn V Sn V V V V Sn Sn Sn Sn V Sn V Sn Sn V, ×2, 12.92, +5.8
Sn Sn Sn Sn V Sn Sn Sn V Sn V Sn V V Sn V Sn Sn V Sn V V Sn Sn, ×2, 12.93, +5.8
Sn Sn Sn Sn V Sn Sn Sn Sn Sn V Sn V V Sn Sn V Sn V Sn V V Sn V, ×2, 12.93, +4.9
V Sn V Sn Sn Sn Sn Sn V Sn Sn Sn V V Sn V V Sn V Sn Sn V Sn Sn, ×2, 12.94, +5.8
Sn Sn V Sn V Sn Sn V V Sn V Sn Sn V Sn Sn V Sn Sn Sn V V Sn Sn, ×2, 12.92, +4.6
V Sn Sn Sn V Sn Sn V V Sn V Sn V V Sn Sn Sn Sn V Sn V Sn Sn Sn, ×2, 12.91, +5.7
V Sn Sn V V Sn Sn V Sn Sn Sn V Sn Sn Sn V Sn Sn V V V Sn Sn Sn, ×2, 13.00, +5.4
V Sn Sn Sn Sn Sn Sn V V Sn V V V V Sn Sn Sn Sn V Sn Sn V Sn Sn, ×2, 12.94, +5.8
V Sn Sn V V Sn Sn V V Sn V Sn Sn V Sn Sn Sn Sn V Sn V Sn Sn Sn, ×2, 12.90, +5.3
V Sn Sn Sn Sn Sn Sn V Sn Sn V Sn V V Sn Sn V Sn V Sn V V Sn Sn, ×2, 12.95, +5.1
Sn Sn V Sn V Sn Sn Sn V Sn V Sn V V Sn V Sn Sn V Sn V Sn Sn Sn, ×2, 12.96, +5.8
Sn Sn V Sn V V Sn Sn V Sn Sn Sn V V Sn V V Sn V Sn Sn Sn Sn Sn, ×2, 12.95, +4.9
V Sn V Sn V V Sn Sn V Sn V Sn V Sn Sn Sn Sn Sn Sn Sn V Sn Sn V, ×2, 12.91, +5.7
V Sn Sn V V Sn Sn V Sn Sn V Sn V V Sn Sn Sn Sn V Sn V Sn Sn Sn, ×2, 12.93, +3.8
Sn Sn Sn Sn V V Sn V Sn Sn V Sn V V Sn Sn V Sn V Sn V Sn Sn Sn, ×2, 12.97, +5.8
V Sn Sn Sn V Sn Sn Sn V Sn V Sn V V Sn V Sn Sn V Sn Sn V Sn Sn, ×2, 12.93, +5.4
Sn Sn V Sn V V Sn Sn V Sn V Sn Sn V Sn Sn V Sn Sn Sn V Sn Sn V, ×2, 12.94, +3.6
Sn Sn V Sn Sn Sn Sn Sn V Sn Sn V V Sn Sn V V Sn V Sn V V Sn Sn, ×2, 12.92, +3.8
V Sn Sn Sn Sn V Sn Sn V Sn V Sn Sn Sn Sn Sn Sn Sn V V V V Sn V, ×2, 12.92, +5.7
V Sn Sn V V Sn Sn V V Sn V Sn V V Sn Sn Sn Sn V Sn Sn Sn Sn Sn, ×2, 12.91, +3.8
Sn Sn Sn V V Sn Sn V V Sn V V Sn V Sn Sn Sn Sn V Sn V Sn Sn Sn, ×2, 12.93, +4.1
V Sn V Sn V V Sn Sn Sn Sn V V V Sn Sn V Sn Sn V Sn Sn Sn Sn Sn, ×2, 12.89, +5.4
V Sn V V V V Sn Sn Sn Sn Sn V V Sn Sn V V Sn Sn Sn Sn Sn Sn Sn, ×2, 12.91, +5.8
Sn Sn Sn V V V Sn V V Sn V Sn Sn V Sn Sn Sn Sn V Sn V Sn Sn Sn, ×2, 12.94, +3.9
Sn Sn Sn Sn V V Sn V V Sn V Sn V V Sn Sn Sn Sn V Sn V Sn Sn Sn, ×2, 12.94, +4.6
V Sn Sn Sn V Sn Sn Sn Sn Sn V Sn V V Sn V V Sn V Sn Sn V Sn Sn, ×2, 12.93, +5.5
V Sn V V V V Sn Sn V Sn Sn Sn V Sn Sn Sn Sn Sn V Sn Sn Sn Sn V, ×2, 12.91, +5.8
Sn Sn Sn Sn V Sn Sn V V Sn V Sn V V Sn Sn V Sn V Sn V Sn Sn Sn, ×2, 12.91, +5.7
V Sn Sn Sn Sn Sn Sn V V Sn V V V V Sn Sn Sn Sn Sn V V Sn Sn Sn, ×2, 12.92, +5.8
V Sn V Sn Sn Sn Sn Sn Sn Sn V V V V Sn Sn V Sn Sn Sn Sn V Sn V, ×2, 12.94, +5.8
Sn Sn Sn V Sn Sn Sn V V Sn V Sn V V Sn Sn Sn Sn V V V Sn Sn Sn, ×2, 12.92, +5.3
V Sn V Sn Sn Sn Sn Sn V Sn V V V Sn Sn V Sn Sn V Sn Sn V Sn Sn, ×2, 12.93, +4.5
V Sn V Sn V V Sn V Sn Sn Sn Sn V Sn Sn Sn V Sn V Sn Sn V Sn Sn, ×2, 12.93, +5.5
Sn Sn Sn V V Sn Sn V V Sn V V V V Sn Sn Sn Sn V Sn Sn Sn Sn Sn, ×2, 12.92, +5.1
V Sn Sn Sn V V Sn Sn Sn Sn V Sn Sn Sn Sn V V Sn V Sn V V Sn Sn, ×2, 12.92, +5.6
V Sn V V Sn Sn Sn V V Sn Sn Sn V V Sn Sn Sn Sn V Sn V Sn Sn Sn, ×2, 12.91, +5.0
Sn Sn Sn V V V Sn V V Sn V Sn V V Sn Sn Sn Sn V Sn Sn Sn Sn Sn, ×2, 12.94, +2.8
Sn Sn V Sn Sn Sn Sn Sn Sn Sn V V V V Sn Sn V Sn Sn Sn V V Sn V, ×2, 12.95, +4.9
Sn Sn V V Sn V Sn Sn V Sn Sn Sn V Sn Sn V Sn Sn V Sn V V Sn Sn, ×2, 13.00, +5.8
Sn Sn Sn V V Sn Sn V V Sn V Sn V V Sn Sn V Sn V Sn Sn Sn Sn Sn, ×2, 12.93, +4.3
Sn Sn V V Sn Sn Sn V V Sn V Sn V V Sn Sn Sn Sn V Sn V Sn Sn Sn, ×2, 12.88, +1.8
V Sn Sn Sn V V Sn V V Sn V Sn V V Sn Sn Sn Sn V Sn Sn Sn Sn Sn, ×2, 12.94, +4.2
V Sn Sn Sn Sn Sn Sn V Sn Sn V V V V Sn Sn V Sn V Sn Sn V Sn Sn, ×2, 12.94, +5.1
Sn Sn Sn Sn V V Sn V V Sn V V Sn V Sn Sn V Sn V Sn Sn Sn Sn Sn, ×2, 12.96, +5.7
Sn Sn Sn Sn V V Sn Sn Sn Sn V Sn V Sn Sn V V Sn V Sn V V Sn Sn, ×2, 12.93, +4.1
V Sn Sn V V Sn Sn V Sn Sn V Sn Sn V Sn Sn V Sn V Sn V Sn Sn Sn, ×2, 12.94, +5.6

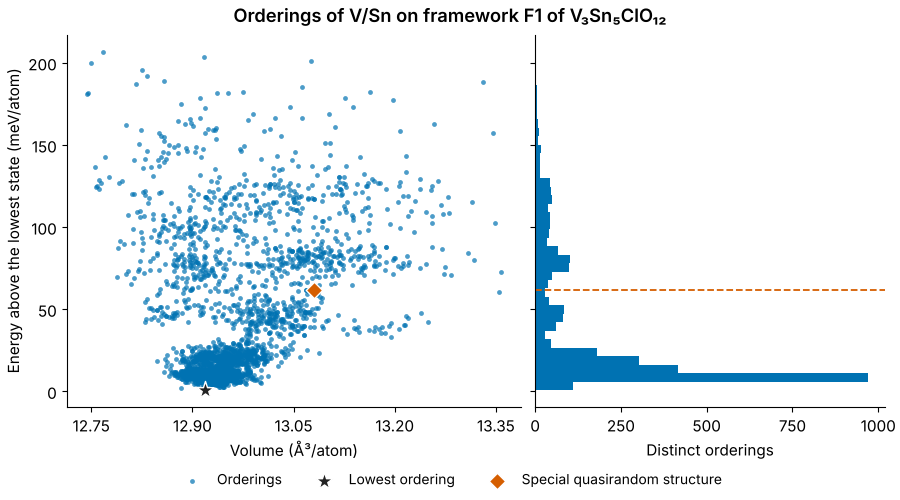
A sample of 3,150 orderings of V/Sn in the 63-atom cell of framework F1, weighted towards low energies, lies from +0.8 to +206.9 meV/atom once relaxed. The special quasirandom structure lies at +61.5.
